# Phonon polaritons: CsRbAgBrF2, polymorph F1

The nominal charges in CsRbAgBrF2 are Cs +1, Rb +1, Ag +1, Br -1 and F -1.

The state of this polymorph that was run is S1.

The modes are from r²SCAN+rVV10, and the response to a field from r²SCAN, in our DFT code.

Light and a polar vibration of the same frequency mix into a phonon polariton. Its wave vector is k = 2πν√ε(ν), where ε(ν) is ε∞ plus each mode's S/(ν₀² − ν²). The strengths S follow from the Born charges and the modes, and are printed in the log of the infrared spectrum.

With ε∞ of 3.086, 2.644 and 2.711 along x, y and z, and without damping, these give the following. A dash marks a negative permittivity, at which no wave travels.

| cm⁻¹ | ε xx | ε yy | ε zz | k/2π along x, y, z's fields (cm⁻¹) |
| --- | --- | --- | --- | --- |
| 5.4 | 7.18 | 7.96 | 5.74 | 14 15 13 |
| 10.4 | 7.21 | 8.12 | 5.76 | 28 30 25 |
| 15.4 | 7.26 | 8.42 | 5.79 | 41 45 37 |
| 20.4 | 7.32 | 8.98 | 5.84 | 55 61 49 |
| 25.4 | 7.41 | 10.14 | 5.90 | 69 81 62 |
| 30.4 | 7.53 | 13.60 | 5.98 | 83 112 74 |
| 35.4 | 7.70 | 803.14 | 6.08 | 98 1003 87 |
| 40.4 | 7.93 | -0.07 | 6.22 | 114 – 101 |
| 45.4 | 8.29 | 3.59 | 6.41 | 131 86 115 |
| 50.4 | 9.03 | 4.97 | 6.68 | 151 112 130 |
| 55.4 | 10.11 | 5.88 | 7.10 | 176 134 148 |
| 60.4 | 18.80 | 6.78 | 7.87 | 262 157 169 |
| 65.4 | 2.21 | 7.15 | 9.95 | 97 175 206 |
| 70.4 | 5.67 | 10.02 | 89.17 | 168 223 665 |
| 75.4 | 6.73 | 95.41 | 1.87 | 196 737 103 |
| 80.4 | 7.38 | 1.84 | 4.45 | 218 109 170 |
| 85.4 | 7.94 | 4.70 | 5.65 | 241 185 203 |
| 90.4 | 8.49 | 6.04 | 6.86 | 263 222 237 |
| 95.4 | 9.10 | 7.17 | 9.22 | 288 255 290 |
| 100.4 | 9.81 | 8.47 | 36.61 | 315 292 607 |
| 105.4 | 10.71 | 10.34 | -0.80 | 345 339 – |
| 110.4 | 11.87 | 13.69 | 2.84 | 380 408 186 |
| 115.4 | 13.47 | 22.40 | 4.17 | 424 546 236 |
| 120.4 | 15.86 | 123.03 | 5.10 | 479 1335 272 |
| 125.4 | 19.78 | -23.63 | 6.07 | 558 – 309 |
| 130.4 | 27.48 | -8.41 | 7.58 | 684 – 359 |
| 135.4 | 49.51 | -3.95 | 12.10 | 953 – 471 |
| 140.4 | 666.69 | -1.79 | -19.82 | 3625 – – |
| 145.4 | -49.18 | -0.49 | 0.58 | – – 111 |
| 150.4 | -21.67 | 0.40 | 3.01 | – 95 261 |
| 155.4 | -12.96 | 1.06 | 4.22 | – 160 319 |
| 160.4 | -8.70 | 1.58 | 5.15 | – 202 364 |
| 165.4 | -6.16 | 2.02 | 6.09 | – 235 408 |
| 170.4 | -3.79 | 2.41 | 7.24 | – 265 459 |
| 175.4 | -3.33 | 2.78 | 8.92 | – 292 524 |
| 180.4 | -2.43 | 3.14 | 11.93 | – 320 623 |
| 185.4 | -1.74 | 3.51 | 19.71 | – 347 823 |
| 190.4 | -1.19 | 3.91 | 104.35 | – 376 1945 |
| 195.4 | -0.75 | 4.37 | -22.18 | – 408 – |
| 200.4 | -0.38 | 4.93 | -8.08 | – 445 – |
| 205.4 | -0.06 | 5.66 | -3.99 | – 488 – |
| 210.4 | 0.20 | 6.69 | -2.01 | 95 544 – |
| 215.4 | 0.43 | 8.34 | -0.83 | 142 622 – |
| 220.4 | 0.63 | 11.52 | -0.02 | 175 748 – |
| 225.4 | 0.81 | 20.45 | 0.57 | 202 1019 170 |
| 230.4 | 0.96 | 253.76 | 1.04 | 226 3670 235 |
| 235.4 | 1.10 | -19.56 | 1.43 | 247 – 281 |
| 240.4 | 1.22 | -8.26 | 1.77 | 266 – 319 |
| 245.4 | 1.33 | -4.67 | 2.07 | 284 – 353 |
| 250.4 | 1.44 | -2.90 | 2.37 | 300 – 385 |
| 255.4 | 1.53 | -1.83 | 2.67 | 316 – 417 |
| 260.4 | 1.61 | -1.12 | 2.98 | 330 – 449 |
| 265.4 | 1.69 | -0.61 | 3.32 | 345 – 484 |
| 270.4 | 1.76 | -0.22 | 3.74 | 358 – 523 |
| 275.4 | 1.82 | 0.08 | 4.26 | 372 79 568 |
| 280.4 | 1.88 | 0.33 | 4.99 | 384 160 626 |
| 285.4 | 1.94 | 0.53 | 6.13 | 397 208 707 |
| 290.4 | 1.99 | 0.70 | 8.29 | 409 243 836 |
| 295.4 | 2.03 | 0.85 | 14.27 | 421 272 1116 |
| 300.4 | 2.08 | 0.97 | 138.51 | 433 296 3535 |
| 305.4 | 2.12 | 1.08 | -13.25 | 445 318 – |
| 310.4 | 2.16 | 1.18 | -5.22 | 456 337 – |
| 315.4 | 2.19 | 1.27 | -2.70 | 467 355 – |
| 320.4 | 2.23 | 1.34 | -1.45 | 478 372 – |
| 325.4 | 2.26 | 1.41 | -0.70 | 489 387 – |
| 330.4 | 2.29 | 1.48 | -0.20 | 500 402 – |
| 335.4 | 2.32 | 1.54 | 0.16 | 511 416 135 |
| 340.4 | 2.35 | 1.59 | 0.44 | 521 429 226 |
| 345.4 | 2.37 | 1.64 | 0.66 | 532 442 280 |
| 350.4 | 2.40 | 1.68 | 0.84 | 542 454 321 |
| 355.4 | 2.42 | 1.72 | 0.99 | 553 467 353 |
| 360.4 | 2.44 | 1.76 | 1.11 | 563 478 380 |
| 365.4 | 2.46 | 1.80 | 1.22 | 573 490 403 |
| 370.4 | 2.48 | 1.83 | 1.31 | 583 501 424 |
| 375.4 | 2.50 | 1.86 | 1.40 | 593 512 444 |
| 380.4 | 2.52 | 1.89 | 1.47 | 603 523 461 |
| 385.4 | 2.53 | 1.92 | 1.54 | 613 534 478 |
| 390.4 | 2.55 | 1.94 | 1.60 | 623 544 493 |
| 395.4 | 2.56 | 1.97 | 1.65 | 633 555 508 |
| 400.4 | 2.58 | 1.99 | 1.70 | 643 565 522 |
| 405.4 | 2.59 | 2.01 | 1.74 | 653 575 535 |
| 410.4 | 2.61 | 2.03 | 1.78 | 663 585 548 |
| 415.4 | 2.62 | 2.05 | 1.82 | 672 595 561 |

Where some of the whole tensor's principal values are negative and others positive the crystal is hyperbolic, and guides light on cones. These are the ranges over which the number of negative values stays the same, leaving out those narrower than 3 cm⁻¹:

| From (cm⁻¹) | To (cm⁻¹) | Signs |
| --- | --- | --- |
| 35 | 40 | one principal value negative |
| 71 | 74 | one principal value negative |
| 76 | 79 | one principal value negative |
| 101 | 106 | one principal value negative |
| 121 | 139 | one principal value negative |
| 141 | 145 | all three negative |
| 145 | 148 | two negative |
| 148 | 191 | one principal value negative |
| 191 | 206 | two negative |
| 207 | 221 | one principal value negative |
| 231 | 274 | one principal value negative |
| 301 | 333 | one principal value negative |

A flat face binds a surface polariton near where ε rises through −1, and a small sphere resonates where it rises through −2. Taking each axis as if it were isotropic, and leaving out crossings that lie within 1 cm⁻¹ of a mode with strength along that axis:

| Axis | ε = −1 (cm⁻¹) | ε = −2 (cm⁻¹) |
| --- | --- | --- |
| x | 64, 192 | 64, 183 |
| y | 40, 79, 143, 261 | 39, 78, 140, 254 |
| z | 74, 105, 144, 215, 323 | 73, 105, 143, 210, 318 |

With a break of under 0.5 cm⁻¹ taken as none, the widest band in which ε is under −1 is 140.8–192.4 cm⁻¹ along x, 230.8–261.5 cm⁻¹ along y and 191.4–214.5 cm⁻¹ along z. Such a band can end within 1 cm⁻¹ of a mode, and so at a crossing that the table leaves out.

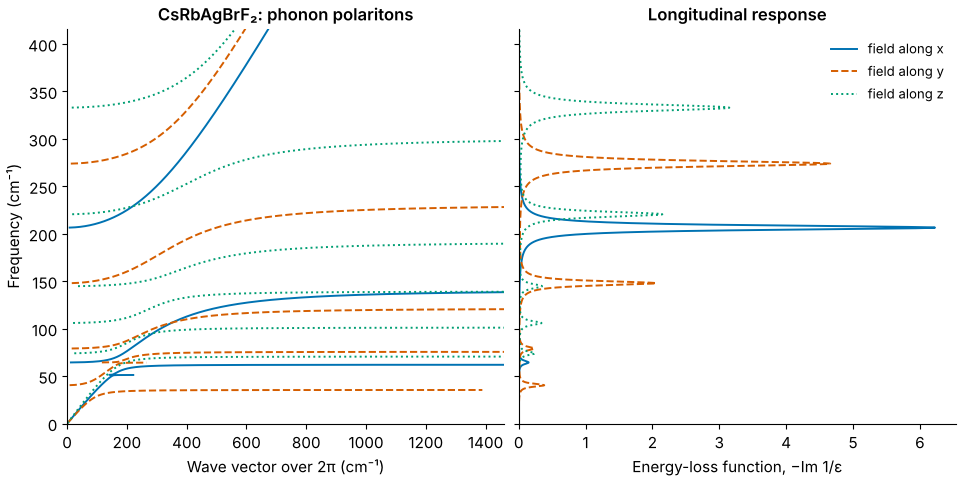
Left: the dispersion of light in polymorph F1 of CsRbAgBrF2, without damping, for a field along each Cartesian axis. No wave travels where a curve is missing. Right: the energy-loss function with the assumed widths, which peaks at the longitudinal frequencies.

The widest ranges over which it is hyperbolic without a break, on a grid with steps of 0.07 cm⁻¹, are 145–221, 231–274 and 301–333 cm⁻¹.
